# The search for the structures of NaLi6Cr8CuO28

The nominal charges in NaLi6Cr8CuO28 are Na +1, Li +1, Cr +6, Cu +1 and O -2. A search relaxed 26873 starts, in cells of up to 44 atoms, and found 2360 distinct states, numbered from the lowest. These energies come from a learned interatomic potential, not from DFT, and are for static structures at zero pressure. They are in meV per atom above the lowest state. A structure is given by its space group, its conventional cell in Å and degrees, and one atom of each site, with its Wyckoff position and fractional coordinates. Wave vectors and meshes refer to the primitive cell that was calculated, which isn't always the one printed. An atom's neighbours are those within 1.2 times the distance of its nearest, with each distance scaled by the two atoms' covalent radii, and any within the sum of those radii.

## The course of the search

Of the states, 290 lie within 5 meV/atom of the lowest, 561 within 10, 875 within 25, 1455 within 50 and 1879 within 100. After the first search, 3 more lineages each began from starts of their own, and then all were merged. Before the merger the first search ended at 0.0 meV/atom, and the others at 0.0, 0.0 and 0.0. Of the single starts from known types or random cells, 4 relaxed straight to the lowest state, or were merged with one that did; a search can also get there by changing other states. Within 50 meV/atom of it, starts reached 1455 states, 1054 of them only once and 144 twice. By the Chao1 estimate about 3827 more in that range were missed.

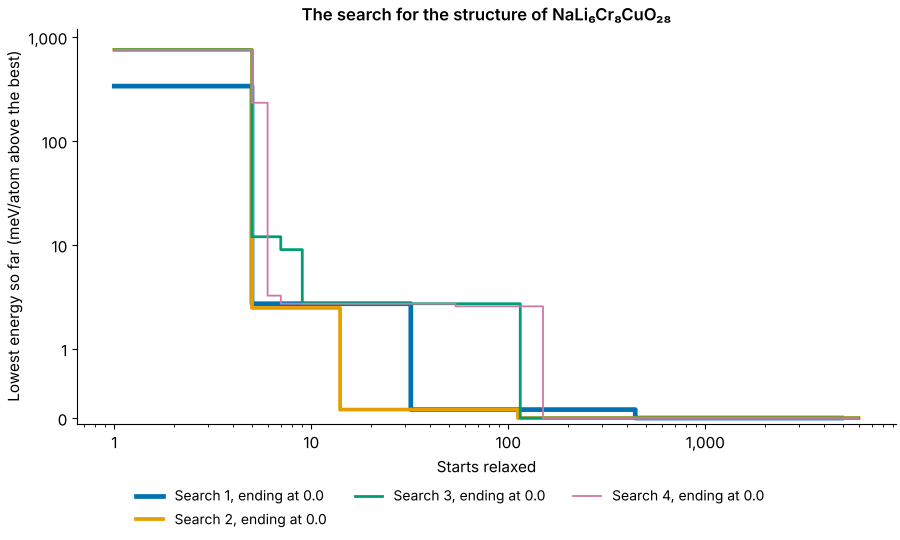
The lowest energy against the number of starts in 4 independent searches, which ended at 0.0, 0.0, 0.0 and 0.0 meV/atom above the lowest state. They were then merged, and 3,960 more starts, not shown, found nothing lower. The energy axis is linear up to 1 meV/atom and logarithmic above.

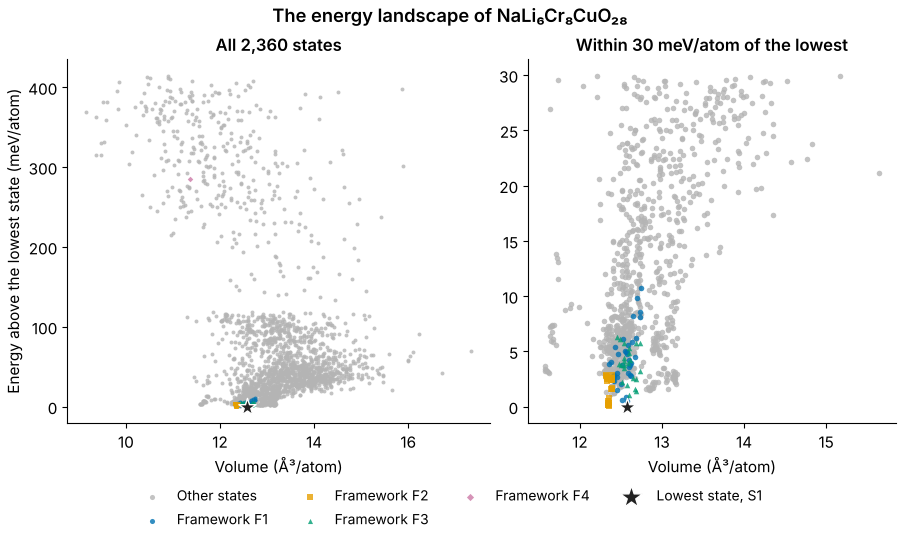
The energy and volume of the 2,360 states that the search relaxed fully, of which 986 lie within 30 meV/atom of the lowest. The lowest, S1, has space group P1 and 12.57 Å³/atom. Only the lower starts were followed to the end, so high states are under-counted. A framework's colour marks any state that loosely matches its geometry, in a cell of any size.

## The low-lying structures

S1, with 44 atoms in the cell that was calculated:
P1; a 8.008, b 8.030, c 10.040, α 78.1, β 77.0, γ 62.3
Na 0.888 0.310 0.617
Li 0.300 0.448 0.370
Li 0.595 0.762 0.615
Li 0.150 0.589 0.878
Li 0.832 0.003 0.867
Li 0.457 0.884 0.117
Li 0.014 0.150 0.145
Cr 0.926 0.777 0.177
Cr 0.982 0.817 0.574
Cr 0.215 0.064 0.414
Cr 0.254 0.961 0.840
Cr 0.475 0.216 0.679
Cr 0.529 0.261 0.069
Cr 0.765 0.500 0.923
Cr 0.673 0.555 0.325
Cu 0.673 0.079 0.377
O 0.710 0.751 0.229
O 0.095 0.598 0.243
O 0.152 0.634 0.510
O 0.779 0.868 0.521
O 0.889 0.974 0.232
O 0.242 0.044 0.251
O 0.685 0.546 0.486
O 0.022 0.023 0.507
O 0.408 0.921 0.477
O 0.313 0.745 0.823
O 0.052 0.095 0.785
O 0.158 0.278 0.439
O 0.497 0.256 0.509
O 0.962 0.789 0.741
O 0.444 0.005 0.734
O 0.667 0.187 0.729
O 0.565 0.064 0.021
O 0.347 0.433 0.011
O 0.293 0.389 0.743
O 0.747 0.551 0.759
O 0.231 0.992 0.000
O 0.739 0.288 0.995
O 0.974 0.456 0.949
O 0.829 0.359 0.265
O 0.462 0.599 0.304
O 0.605 0.672 0.004
O 0.972 0.796 0.009
O 0.499 0.247 0.238
Na has 6 O at 2.25–2.43 Å; Li has 4 to 6 O at 1.98–2.25 Å; Cr has 4 O at 1.59–1.80 Å; Cu has 4 O at 1.96–2.01 Å.
Volume 12.57 Å³/atom. Energy 0.0 meV/atom.
By those neighbours, no two Na share an anion; the Li polyhedra share corners and edges with one another and form isolated groups; the Cr polyhedra share corners with one another and form isolated groups; no two Cu share an anion. All the bonds between cations and anions together form a three-dimensional network.

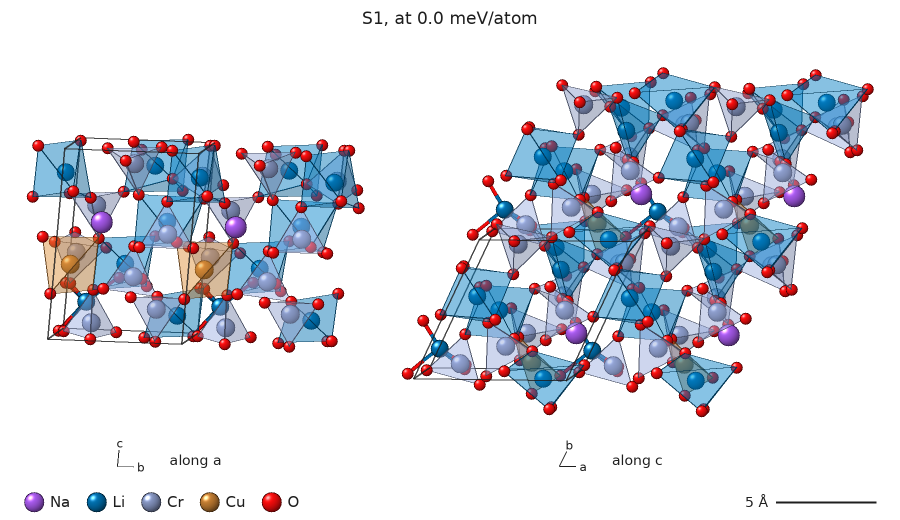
S1, at 0.0 meV/atom, seen along a (left) and along c (right), with its conventional cell outlined. Polyhedra are drawn round Li, Cr and Cu where four to nine neighbours enclose it, and the bonds of Na are left out.

S2, with 44 atoms in the cell that was calculated:
P1; a 7.235, b 8.262, c 9.356, α 87.1, β 77.4, γ 85.4
Na 0.954 0.637 0.026
Li 0.399 0.550 0.961
Li 0.971 0.658 0.520
Li 0.861 0.012 0.477
Li 0.448 0.129 0.035
Li 0.353 0.519 0.476
Li 0.875 0.040 0.973
Cr 0.663 0.364 0.202
Cr 0.237 0.821 0.715
Cr 0.084 0.350 0.284
Cr 0.657 0.810 0.795
Cr 0.758 0.315 0.723
Cr 0.167 0.875 0.202
Cr 0.176 0.295 0.802
Cr 0.572 0.866 0.286
Cu 0.467 0.152 0.515
O 0.287 0.323 0.630
O 0.644 0.972 0.889
O 0.832 0.467 0.618
O 0.059 0.872 0.846
O 0.779 0.835 0.628
O 0.576 0.372 0.848
O 0.428 0.743 0.799
O 0.943 0.231 0.814
O 0.287 0.151 0.878
O 0.679 0.198 0.112
O 0.504 0.706 0.381
O 0.183 0.677 0.622
O 0.044 0.838 0.367
O 0.298 0.977 0.608
O 0.141 0.492 0.377
O 0.636 0.997 0.392
O 0.561 0.508 0.119
O 0.052 0.009 0.119
O 0.746 0.825 0.151
O 0.539 0.340 0.371
O 0.382 0.962 0.207
O 0.891 0.427 0.202
O 0.022 0.195 0.390
O 0.697 0.178 0.626
O 0.757 0.660 0.872
O 0.214 0.710 0.109
O 0.262 0.299 0.154
O 0.171 0.460 0.889
Na has 6 O at 2.23–2.56 Å; Li has 5 O at 1.97–2.14 Å; Cr has 4 O at 1.60–1.81 Å; Cu has 5 O at 1.94–2.17 Å.
Volume 12.36 Å³/atom. Energy 0.0 meV/atom.
By those neighbours, no two Na share an anion; the Li polyhedra share edges with one another and form isolated groups; the Cr polyhedra share corners with one another and form isolated groups; no two Cu share an anion. All the bonds between cations and anions together form a three-dimensional network.

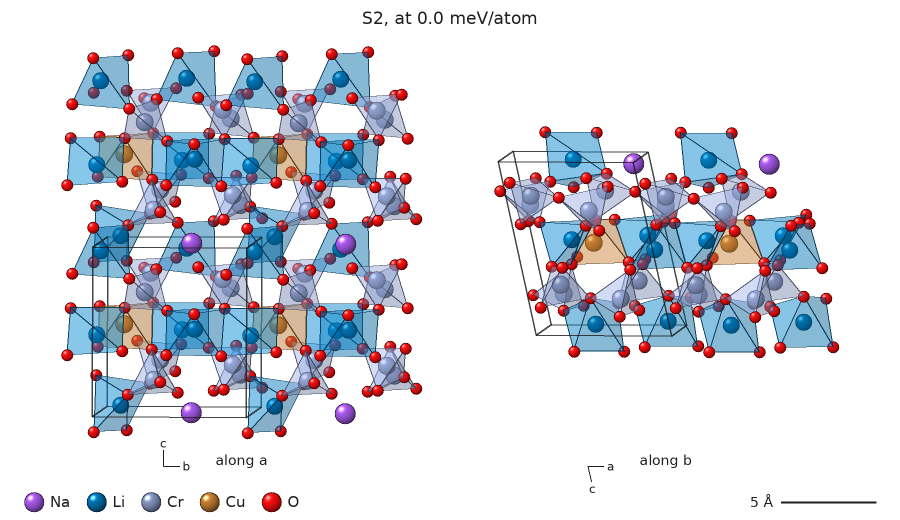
S2, at 0.0 meV/atom, seen along a (left) and along b (right), with its conventional cell outlined. Polyhedra are drawn round Li, Cr and Cu, and the bonds of Na are left out.

S3, with 44 atoms in the cell that was calculated:
P1; a 7.233, b 8.260, c 10.061, α 67.1, β 79.0, γ 85.4
Na 0.827 0.568 0.275
Li 0.066 0.788 0.771
Li 0.327 0.066 0.279
Li 0.200 0.459 0.718
Li 0.412 0.684 0.208
Li 0.553 0.299 0.769
Li 0.931 0.188 0.216
Cr 0.715 0.018 0.046
Cr 0.694 0.534 0.964
Cr 0.030 0.751 0.447
Cr 0.565 0.723 0.535
Cr 0.238 0.507 0.041
Cr 0.175 0.039 0.968
Cr 0.525 0.238 0.447
Cr 0.078 0.203 0.530
Cu 0.688 0.950 0.737
O 0.567 0.124 0.123
O 0.800 0.724 0.867
O 0.170 0.646 0.364
O 0.466 0.532 0.626
O 0.462 0.576 0.048
O 0.307 0.152 0.449
O 0.207 0.562 0.873
O 0.291 0.920 0.095
O 0.071 0.691 0.614
O 0.454 0.839 0.404
O 0.678 0.809 0.136
O 0.681 0.431 0.859
O 0.059 0.961 0.356
O 0.570 0.825 0.644
O 0.095 0.620 0.114
O 0.285 0.223 0.870
O 0.683 0.145 0.365
O 0.963 0.021 0.631
O 0.943 0.078 0.056
O 0.800 0.690 0.451
O 0.686 0.071 0.876
O 0.808 0.419 0.095
O 0.565 0.189 0.614
O 0.969 0.317 0.398
O 0.204 0.298 0.136
O 0.156 0.937 0.864
O 0.526 0.449 0.357
O 0.100 0.314 0.627
Na has 6 O at 2.23–2.57 Å; Li has 5 O at 1.99–2.16 Å; Cr has 4 O at 1.60–1.81 Å; Cu has 5 O at 1.96–2.11 Å.
Volume 12.35 Å³/atom. Energy +0.1 meV/atom.
By those neighbours, no two Na share an anion; the Li polyhedra share edges with one another and form isolated groups; the Cr polyhedra share corners with one another and form isolated groups; no two Cu share an anion. All the bonds between cations and anions together form a three-dimensional network.

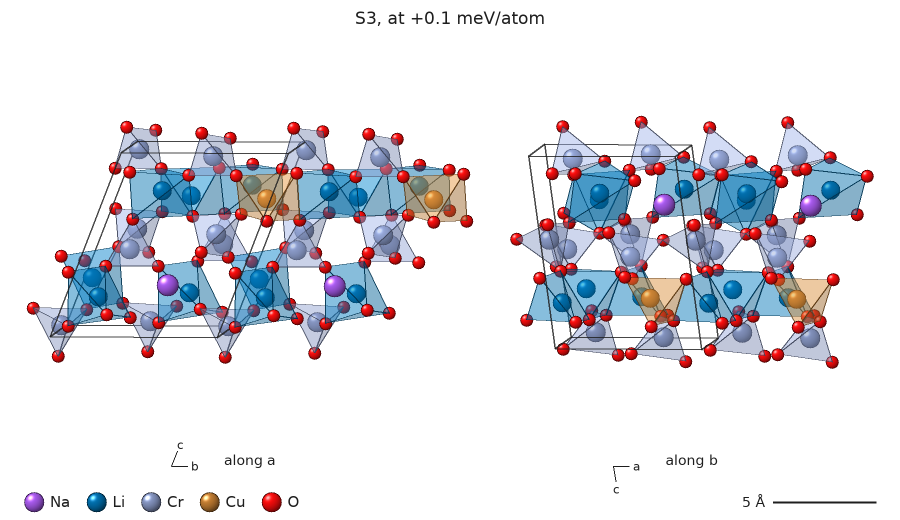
S3, at +0.1 meV/atom, seen along a (left) and along b (right), with its conventional cell outlined. Polyhedra are drawn round Li, Cr and Cu, and the bonds of Na are left out.

S4, with 44 atoms in the cell that was calculated:
P1; a 7.234, b 8.251, c 10.059, α 67.0, β 79.2, γ 85.5
Na 0.441 0.693 0.213
Li 0.070 0.799 0.764
Li 0.335 0.074 0.268
Li 0.205 0.470 0.712
Li 0.569 0.300 0.757
Li 0.855 0.574 0.273
Li 0.940 0.198 0.205
Cr 0.741 0.022 0.036
Cr 0.701 0.537 0.952
Cr 0.029 0.755 0.442
Cr 0.571 0.725 0.522
Cr 0.239 0.512 0.035
Cr 0.187 0.058 0.953
Cr 0.550 0.240 0.438
Cr 0.090 0.221 0.514
Cu 0.699 0.949 0.727
O 0.583 0.113 0.119
O 0.806 0.729 0.854
O 0.168 0.642 0.368
O 0.470 0.534 0.614
O 0.468 0.577 0.033
O 0.981 0.035 0.613
O 0.200 0.570 0.868
O 0.296 0.942 0.086
O 0.064 0.699 0.609
O 0.457 0.842 0.392
O 0.742 0.811 0.127
O 0.693 0.431 0.848
O 0.063 0.964 0.347
O 0.580 0.826 0.631
O 0.098 0.616 0.118
O 0.304 0.237 0.852
O 0.698 0.134 0.360
O 0.322 0.183 0.427
O 0.959 0.111 0.034
O 0.803 0.690 0.436
O 0.700 0.067 0.870
O 0.812 0.425 0.086
O 0.578 0.182 0.609
O 0.974 0.339 0.387
O 0.212 0.301 0.126
O 0.163 0.946 0.858
O 0.589 0.449 0.350
O 0.109 0.324 0.618
Na has 6 O at 2.23–2.58 Å; Li has 5 O at 1.98–2.16 Å; Cr has 4 O at 1.60–1.81 Å; Cu has 5 O at 1.97–2.17 Å.
Volume 12.34 Å³/atom. Energy +0.2 meV/atom.
By those neighbours, no two Na share an anion; the Li polyhedra share edges with one another and form isolated groups; the Cr polyhedra share corners with one another and form isolated groups; no two Cu share an anion. All the bonds between cations and anions together form a three-dimensional network.

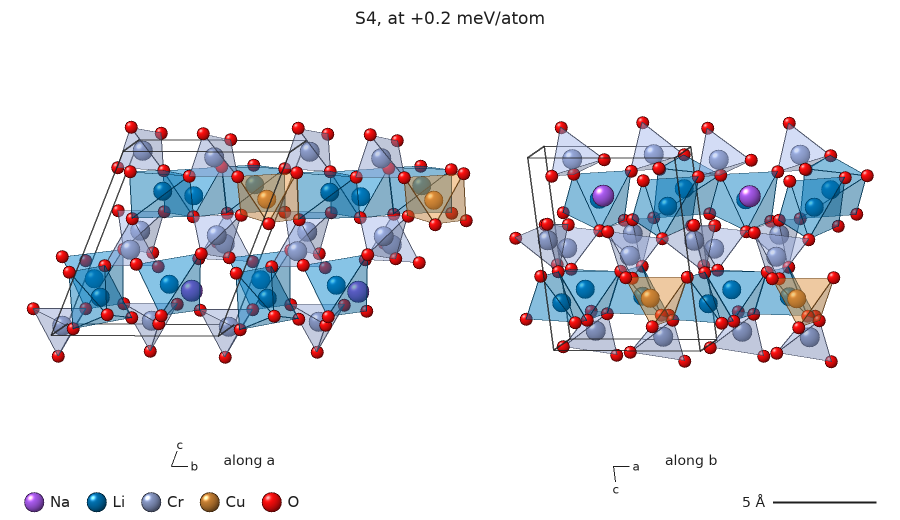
S4, at +0.2 meV/atom, seen along a (left) and along b (right), with its conventional cell outlined. Polyhedra are drawn round Li, Cr and Cu, and the bonds of Na are left out.

S5, with 44 atoms in the cell that was calculated:
P1; a 7.242, b 8.234, c 10.045, α 67.0, β 80.2, γ 86.1
Na 0.958 0.693 0.525
Li 0.329 0.584 0.975
Li 0.192 0.911 0.028
Li 0.540 0.827 0.495
Li 0.827 0.081 0.978
Li 0.063 0.309 0.474
Li 0.453 0.178 0.533
Cr 0.369 0.626 0.299
Cr 0.149 0.868 0.707
Cr 0.209 0.323 0.784
Cr 0.304 0.163 0.227
Cr 0.848 0.149 0.296
Cr 0.652 0.363 0.699
Cr 0.687 0.847 0.784
Cr 0.824 0.659 0.216
Cu 0.708 0.438 0.999
O 0.417 0.046 0.360
O 0.235 0.435 0.879
O 0.093 0.143 0.886
O 0.176 0.080 0.614
O 0.232 0.738 0.374
O 0.336 0.416 0.395
O 0.327 0.681 0.132
O 0.417 0.346 0.127
O 0.098 0.438 0.651
O 0.923 0.799 0.712
O 0.286 0.764 0.625
O 0.597 0.694 0.299
O 0.283 0.056 0.127
O 0.194 0.811 0.874
O 0.940 0.543 0.346
O 0.693 0.957 0.886
O 0.590 0.648 0.888
O 0.652 0.575 0.608
O 0.701 0.250 0.374
O 0.813 0.939 0.382
O 0.818 0.209 0.123
O 0.925 0.850 0.124
O 0.581 0.948 0.641
O 0.435 0.272 0.703
O 0.807 0.273 0.616
O 0.074 0.208 0.309
O 0.812 0.559 0.106
O 0.699 0.318 0.866
Na has 6 O at 2.24–2.58 Å; Li has 5 or 6 O at 1.95–2.45 Å; Cr has 4 O at 1.59–1.82 Å; Cu has 4 O at 1.89–2.01 Å.
Volume 12.35 Å³/atom. Energy +0.2 meV/atom.
By those neighbours, no two Na share an anion; the Li polyhedra share edges with one another and form isolated groups; the Cr polyhedra share corners with one another and form isolated groups; no two Cu share an anion. All the bonds between cations and anions together form a three-dimensional network.

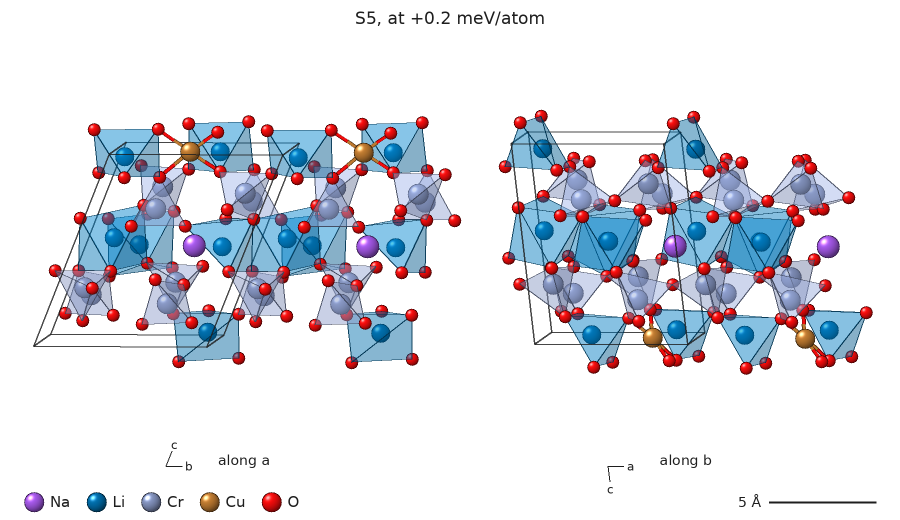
S5, at +0.2 meV/atom, seen along a (left) and along b (right), with its conventional cell outlined. Polyhedra are drawn round Li and Cr, and the bonds of Na are left out.

S6, with 44 atoms in the cell that was calculated:
P1; a 7.239, b 8.261, c 10.061, α 67.0, β 78.9, γ 85.4
Na 0.948 0.688 0.527
Li 0.323 0.579 0.972
Li 0.537 0.807 0.462
Li 0.816 0.087 0.981
Li 0.675 0.419 0.023
Li 0.054 0.309 0.472
Li 0.452 0.189 0.534
Cr 0.361 0.630 0.295
Cr 0.154 0.873 0.701
Cr 0.199 0.328 0.782
Cr 0.300 0.159 0.220
Cr 0.838 0.139 0.301
Cr 0.646 0.359 0.703
Cr 0.691 0.844 0.787
Cr 0.816 0.658 0.218
Cu 0.193 0.924 0.015
O 0.416 0.042 0.347
O 0.218 0.443 0.876
O 0.081 0.146 0.888
O 0.181 0.083 0.610
O 0.219 0.741 0.369
O 0.327 0.420 0.388
O 0.327 0.688 0.125
O 0.406 0.346 0.122
O 0.094 0.437 0.646
O 0.925 0.808 0.704
O 0.295 0.769 0.617
O 0.585 0.696 0.303
O 0.288 0.055 0.114
O 0.197 0.814 0.868
O 0.932 0.539 0.346
O 0.700 0.944 0.894
O 0.588 0.654 0.879
O 0.647 0.570 0.611
O 0.692 0.247 0.378
O 0.800 0.931 0.389
O 0.811 0.196 0.131
O 0.920 0.847 0.125
O 0.579 0.960 0.657
O 0.429 0.271 0.705
O 0.804 0.266 0.620
O 0.068 0.195 0.310
O 0.802 0.559 0.110
O 0.683 0.314 0.869
Na has 6 O at 2.23–2.59 Å; Li has 5 or 6 O at 1.97–2.44 Å; Cr has 4 O at 1.60–1.81 Å; Cu has 5 O at 1.97–2.10 Å.
Volume 12.36 Å³/atom. Energy +0.3 meV/atom.
By those neighbours, no two Na share an anion; the Li polyhedra share edges with one another and form isolated groups; the Cr polyhedra share corners with one another and form isolated groups; no two Cu share an anion. All the bonds between cations and anions together form a three-dimensional network.

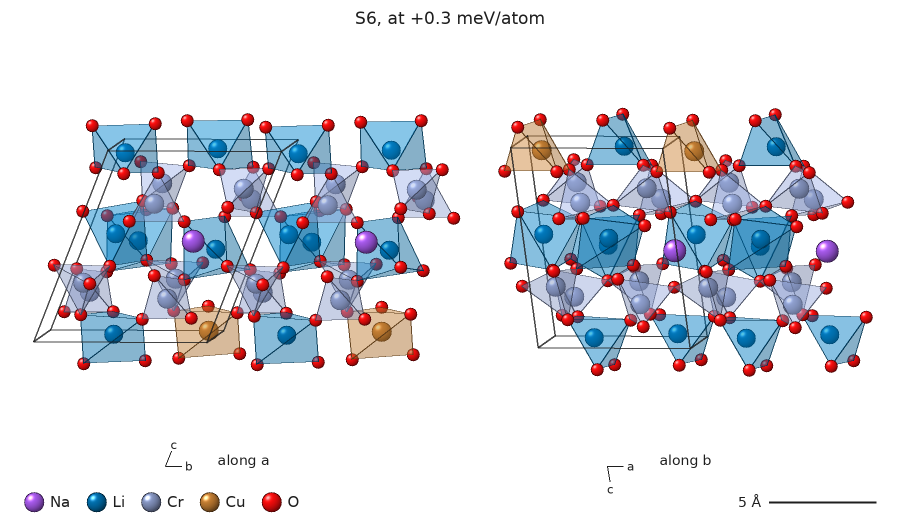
S6, at +0.3 meV/atom, seen along a (left) and along b (right), with its conventional cell outlined. Polyhedra are drawn round Li, Cr and Cu, and the bonds of Na are left out.

S7, with 44 atoms in the cell that was calculated:
P1; a 7.237, b 8.260, c 9.354, α 86.9, β 77.5, γ 85.4
Na 0.877 0.043 0.969
Li 0.379 0.540 0.968
Li 0.476 0.160 0.523
Li 0.357 0.515 0.472
Li 0.431 0.131 0.034
Li 0.856 0.018 0.479
Li 0.951 0.630 0.031
Cr 0.653 0.378 0.199
Cr 0.741 0.328 0.712
Cr 0.073 0.358 0.276
Cr 0.166 0.313 0.796
Cr 0.259 0.806 0.713
Cr 0.170 0.866 0.204
Cr 0.662 0.799 0.799
Cr 0.589 0.857 0.281
Cu 0.964 0.652 0.513
O 0.786 0.834 0.632
O 0.617 0.965 0.889
O 0.332 0.964 0.615
O 0.565 0.376 0.845
O 0.289 0.336 0.629
O 0.083 0.857 0.843
O 0.937 0.254 0.794
O 0.445 0.713 0.797
O 0.264 0.166 0.879
O 0.660 0.215 0.109
O 0.002 0.203 0.379
O 0.690 0.182 0.620
O 0.545 0.347 0.369
O 0.797 0.487 0.605
O 0.647 0.998 0.375
O 0.134 0.494 0.378
O 0.541 0.523 0.124
O 0.067 0.014 0.128
O 0.768 0.805 0.151
O 0.049 0.838 0.372
O 0.398 0.937 0.197
O 0.885 0.444 0.188
O 0.523 0.703 0.386
O 0.195 0.674 0.612
O 0.778 0.665 0.883
O 0.184 0.704 0.110
O 0.253 0.307 0.147
O 0.150 0.478 0.887
Na has 6 O at 2.23–2.59 Å; Li has 5 O at 1.98–2.16 Å; Cr has 4 O at 1.59–1.81 Å; Cu has 5 O at 1.94–2.10 Å.
Volume 12.36 Å³/atom. Energy +0.3 meV/atom.
By those neighbours, no two Na share an anion; the Li polyhedra share edges with one another and form isolated groups; the Cr polyhedra share corners with one another and form isolated groups; no two Cu share an anion. All the bonds between cations and anions together form a three-dimensional network.

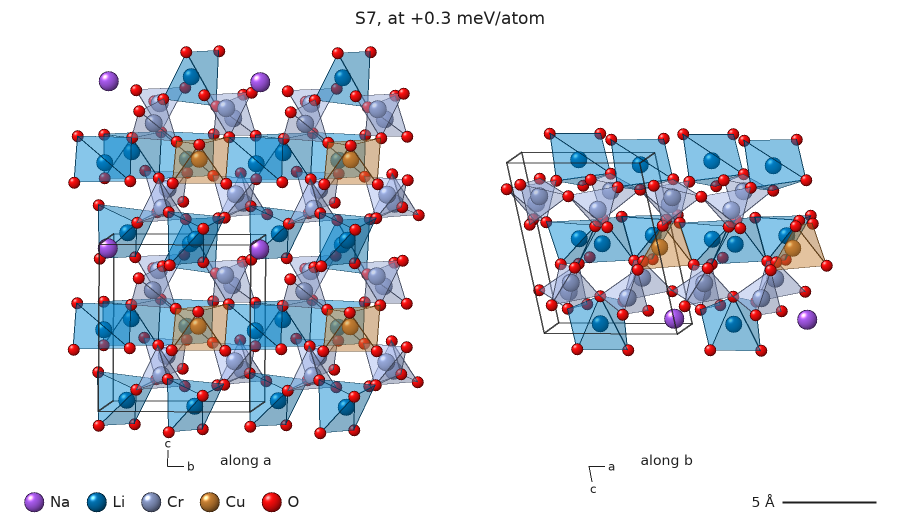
S7, at +0.3 meV/atom, seen along a (left) and along b (right), with its conventional cell outlined. Polyhedra are drawn round Li, Cr and Cu, and the bonds of Na are left out.

S8, with 44 atoms in the cell that was calculated:
P1; a 7.236, b 8.250, c 9.356, α 86.9, β 77.5, γ 85.4
Na 0.454 0.136 0.025
Li 0.379 0.549 0.964
Li 0.978 0.658 0.526
Li 0.861 0.013 0.476
Li 0.359 0.517 0.476
Li 0.951 0.632 0.032
Li 0.899 0.044 0.966
Cr 0.665 0.374 0.201
Cr 0.258 0.820 0.717
Cr 0.069 0.368 0.287
Cr 0.679 0.799 0.799
Cr 0.739 0.319 0.718
Cr 0.168 0.864 0.201
Cr 0.158 0.310 0.796
Cr 0.591 0.847 0.282
Cu 0.471 0.152 0.512
O 0.275 0.337 0.627
O 0.673 0.963 0.888
O 0.806 0.473 0.611
O 0.079 0.874 0.845
O 0.791 0.829 0.629
O 0.559 0.373 0.846
O 0.446 0.738 0.807
O 0.928 0.240 0.804
O 0.262 0.159 0.868
O 0.713 0.209 0.111
O 0.533 0.689 0.385
O 0.201 0.681 0.621
O 0.048 0.839 0.368
O 0.325 0.976 0.610
O 0.137 0.499 0.386
O 0.648 0.989 0.379
O 0.550 0.507 0.116
O 0.067 0.011 0.120
O 0.768 0.803 0.148
O 0.539 0.336 0.367
O 0.396 0.927 0.203
O 0.882 0.461 0.204
O 0.995 0.210 0.385
O 0.683 0.176 0.625
O 0.788 0.653 0.875
O 0.184 0.700 0.110
O 0.243 0.316 0.156
O 0.147 0.472 0.890
Na has 6 O at 2.22–2.56 Å; Li has 5 O at 1.98–2.15 Å; Cr has 4 O at 1.60–1.81 Å; Cu has 5 O at 1.94–2.16 Å.
Volume 12.35 Å³/atom. Energy +0.4 meV/atom.
By those neighbours, no two Na share an anion; the Li polyhedra share edges with one another and form isolated groups; the Cr polyhedra share corners with one another and form isolated groups; no two Cu share an anion. All the bonds between cations and anions together form a three-dimensional network.

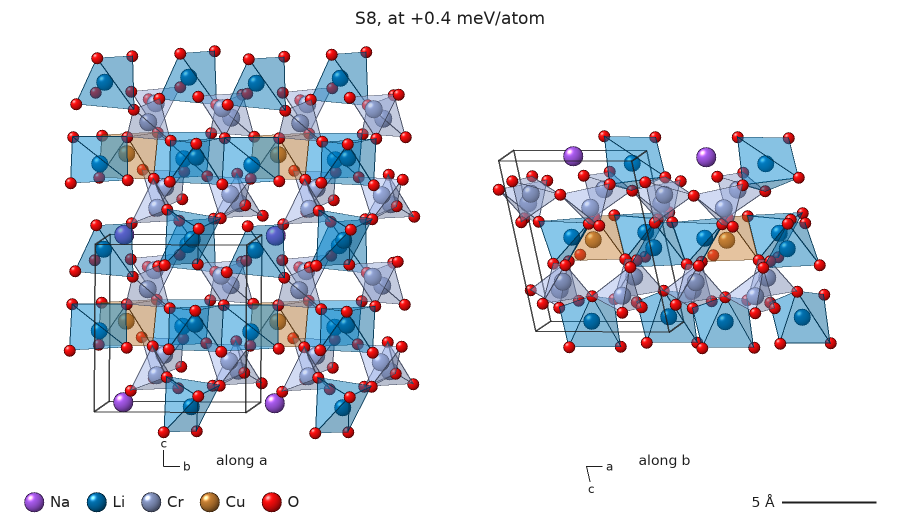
S8, at +0.4 meV/atom, seen along a (left) and along b (right), with its conventional cell outlined. Polyhedra are drawn round Li, Cr and Cu, and the bonds of Na are left out.

S9, with 44 atoms in the cell that was calculated:
P1; a 7.973, b 8.061, c 10.048, α 78.2, β 77.1, γ 62.2
Na 0.879 0.306 0.620
Li 0.640 0.042 0.381
Li 0.307 0.445 0.370
Li 0.589 0.756 0.623
Li 0.163 0.585 0.877
Li 0.454 0.899 0.111
Li 0.999 0.164 0.136
Cr 0.925 0.782 0.179
Cr 0.988 0.812 0.571
Cr 0.214 0.070 0.413
Cr 0.253 0.963 0.841
Cr 0.479 0.211 0.676
Cr 0.531 0.268 0.074
Cr 0.771 0.505 0.925
Cr 0.671 0.563 0.326
Cu 0.802 0.966 0.872
O 0.706 0.766 0.241
O 0.096 0.602 0.244
O 0.165 0.632 0.510
O 0.790 0.844 0.525
O 0.897 0.975 0.229
O 0.237 0.055 0.250
O 0.672 0.547 0.490
O 0.027 0.015 0.508
O 0.416 0.935 0.469
O 0.311 0.748 0.824
O 0.053 0.099 0.784
O 0.148 0.284 0.440
O 0.502 0.248 0.509
O 0.971 0.780 0.740
O 0.445 0.001 0.733
O 0.680 0.165 0.730
O 0.577 0.071 0.016
O 0.352 0.440 0.012
O 0.304 0.386 0.744
O 0.743 0.543 0.763
O 0.231 0.997 0.000
O 0.741 0.303 0.015
O 0.986 0.456 0.942
O 0.836 0.375 0.263
O 0.465 0.601 0.296
O 0.621 0.690 0.998
O 0.968 0.793 0.010
O 0.491 0.244 0.241
Na has 6 O at 2.27–2.46 Å; Li has 5 or 6 O at 1.98–2.34 Å; Cr has 4 O at 1.59–1.80 Å; Cu has 4 O at 1.95–1.99 Å.
Volume 12.57 Å³/atom. Energy +0.5 meV/atom.
By those neighbours, no two Na share an anion; the Li polyhedra share corners and edges with one another and form isolated groups; the Cr polyhedra share corners with one another and form isolated groups; no two Cu share an anion. All the bonds between cations and anions together form a three-dimensional network.

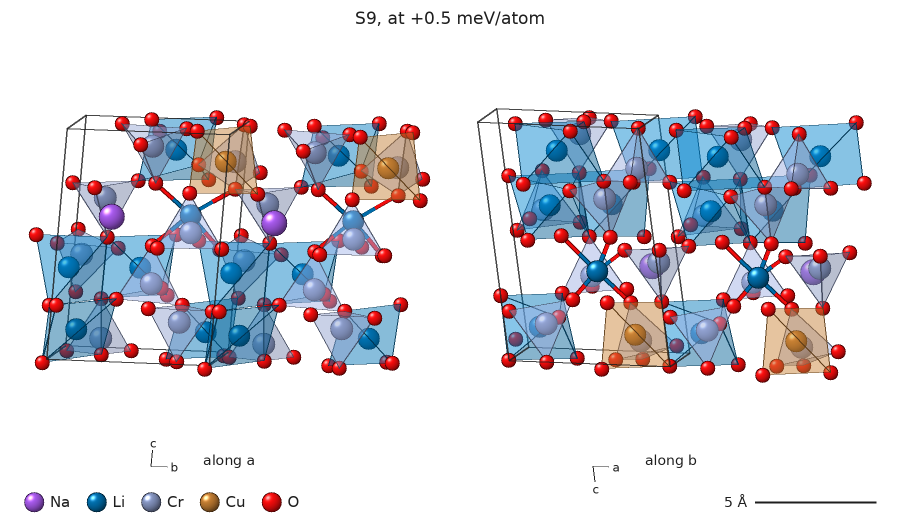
S9, at +0.5 meV/atom, seen along a (left) and along b (right), with its conventional cell outlined. Polyhedra are drawn round Li, Cr and Cu where four to nine neighbours enclose it, and the bonds of Na are left out.

S10, with 44 atoms in the cell that was calculated:
P1; a 7.231, b 8.257, c 9.354, α 87.0, β 77.6, γ 85.3
Na 0.877 0.038 0.975
Li 0.381 0.548 0.964
Li 0.972 0.659 0.523
Li 0.863 0.013 0.480
Li 0.431 0.126 0.038
Li 0.354 0.517 0.473
Li 0.951 0.629 0.033
Cr 0.651 0.376 0.200
Cr 0.260 0.810 0.709
Cr 0.070 0.358 0.280
Cr 0.665 0.800 0.798
Cr 0.744 0.326 0.717
Cr 0.174 0.866 0.205
Cr 0.166 0.310 0.800
Cr 0.593 0.853 0.282
Cu 0.475 0.153 0.514
O 0.288 0.333 0.631
O 0.619 0.966 0.889
O 0.806 0.480 0.610
O 0.086 0.860 0.841
O 0.789 0.836 0.634
O 0.566 0.377 0.847
O 0.447 0.718 0.793
O 0.937 0.249 0.800
O 0.268 0.164 0.881
O 0.659 0.212 0.111
O 0.530 0.697 0.387
O 0.196 0.676 0.611
O 0.057 0.838 0.373
O 0.328 0.971 0.609
O 0.133 0.495 0.376
O 0.650 0.994 0.380
O 0.539 0.521 0.125
O 0.070 0.016 0.132
O 0.772 0.805 0.151
O 0.538 0.343 0.371
O 0.402 0.936 0.199
O 0.883 0.441 0.190
O 0.997 0.206 0.385
O 0.690 0.181 0.625
O 0.779 0.665 0.883
O 0.186 0.705 0.109
O 0.250 0.300 0.154
O 0.151 0.476 0.890
Na has 6 O at 2.22–2.53 Å; Li has 5 O at 1.98–2.15 Å; Cr has 4 O at 1.60–1.81 Å; Cu has 5 O at 1.97–2.11 Å.
Volume 12.35 Å³/atom. Energy +0.6 meV/atom.
By those neighbours, no two Na share an anion; the Li polyhedra share edges with one another and form isolated groups; the Cr polyhedra share corners with one another and form isolated groups; no two Cu share an anion. All the bonds between cations and anions together form a three-dimensional network.

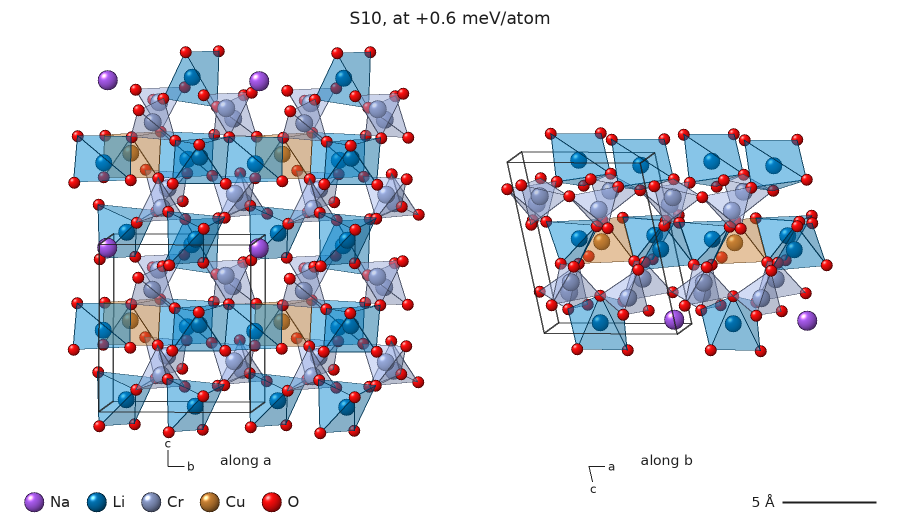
S10, at +0.6 meV/atom, seen along a (left) and along b (right), with its conventional cell outlined. Polyhedra are drawn round Li, Cr and Cu, and the bonds of Na are left out.

S11, with 44 atoms in the cell that was calculated:
P1; a 7.949, b 8.048, c 10.034, α 77.7, β 77.6, γ 62.3
Na 0.081 0.234 0.128
Li 0.655 0.105 0.374
Li 0.230 0.411 0.383
Li 0.950 0.381 0.625
Li 0.500 0.648 0.635
Li 0.794 0.956 0.876
Li 0.383 0.782 0.128
Cr 0.984 0.725 0.183
Cr 0.029 0.768 0.573
Cr 0.290 0.986 0.424
Cr 0.187 0.036 0.827
Cr 0.422 0.278 0.675
Cr 0.483 0.324 0.074
Cr 0.702 0.580 0.911
Cr 0.760 0.476 0.335
Cu 0.159 0.576 0.877
O 0.972 0.507 0.260
O 0.181 0.702 0.225
O 0.051 0.575 0.526
O 0.858 0.950 0.508
O 0.804 0.901 0.244
O 0.287 0.996 0.261
O 0.717 0.488 0.499
O 0.244 0.794 0.516
O 0.502 0.934 0.452
O 0.339 0.854 0.753
O 0.972 0.085 0.807
O 0.140 0.190 0.476
O 0.456 0.293 0.508
O 0.986 0.755 0.742
O 0.212 0.243 0.739
O 0.603 0.108 0.739
O 0.663 0.150 0.010
O 0.288 0.367 0.012
O 0.375 0.479 0.727
O 0.722 0.546 0.752
O 0.215 0.996 0.989
O 0.515 0.536 0.019
O 0.905 0.446 0.967
O 0.806 0.270 0.302
O 0.584 0.636 0.259
O 0.643 0.796 0.926
O 0.993 0.752 0.015
O 0.449 0.285 0.242
Na has 6 O at 2.25–2.52 Å; Li has 5 or 6 O at 1.99–2.35 Å; Cr has 4 O at 1.59–1.80 Å; Cu has 4 O at 1.94–1.99 Å.
Volume 12.51 Å³/atom. Energy +0.6 meV/atom.
By those neighbours, no two Na share an anion; the Li polyhedra share edges with one another and form isolated groups; the Cr polyhedra share corners with one another and form isolated groups; no two Cu share an anion. All the bonds between cations and anions together form a three-dimensional network.

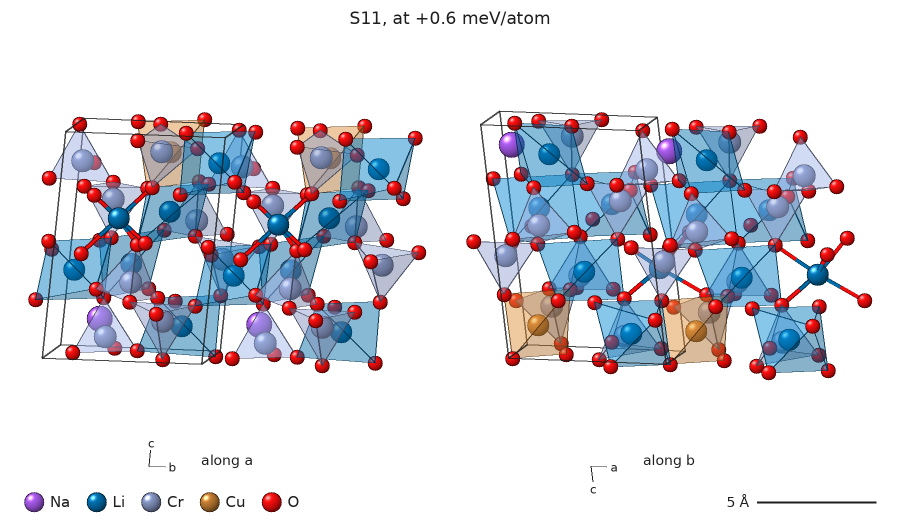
S11, at +0.6 meV/atom, seen along a (left) and along b (right), with its conventional cell outlined. Polyhedra are drawn round Li, Cr and Cu where four to nine neighbours enclose it, and the bonds of Na are left out.

S12, with 44 atoms in the cell that was calculated:
P1; a 7.239, b 8.255, c 10.049, α 67.1, β 79.1, γ 85.5
Na 0.551 0.727 0.475
Li 0.314 0.501 0.976
Li 0.047 0.229 0.470
Li 0.445 0.107 0.531
Li 0.818 0.998 0.980
Li 0.678 0.330 0.021
Li 0.962 0.605 0.537
Cr 0.347 0.544 0.300
Cr 0.657 0.274 0.702
Cr 0.683 0.756 0.784
Cr 0.299 0.089 0.215
Cr 0.851 0.055 0.300
Cr 0.139 0.786 0.706
Cr 0.198 0.256 0.778
Cr 0.809 0.571 0.215
Cu 0.184 0.846 0.019
O 0.406 0.976 0.349
O 0.699 0.856 0.890
O 0.578 0.569 0.877
O 0.695 0.482 0.613
O 0.206 0.648 0.383
O 0.318 0.333 0.390
O 0.306 0.605 0.132
O 0.413 0.271 0.115
O 0.569 0.875 0.655
O 0.430 0.213 0.692
O 0.806 0.167 0.626
O 0.576 0.606 0.298
O 0.283 0.975 0.117
O 0.682 0.219 0.872
O 0.922 0.456 0.346
O 0.215 0.361 0.880
O 0.085 0.070 0.880
O 0.171 0.996 0.611
O 0.694 0.148 0.383
O 0.850 0.844 0.391
O 0.811 0.101 0.134
O 0.910 0.763 0.123
O 0.084 0.371 0.647
O 0.914 0.717 0.699
O 0.281 0.675 0.632
O 0.070 0.141 0.296
O 0.801 0.470 0.108
O 0.176 0.733 0.874
Na has 6 O at 2.22–2.57 Å; Li has 5 O at 1.98–2.16 Å; Cr has 4 O at 1.59–1.82 Å; Cu has 5 O at 1.96–2.09 Å.
Volume 12.35 Å³/atom. Energy +0.8 meV/atom.
By those neighbours, no two Na share an anion; the Li polyhedra share edges with one another and form isolated groups; the Cr polyhedra share corners with one another and form isolated groups; no two Cu share an anion. All the bonds between cations and anions together form a three-dimensional network.

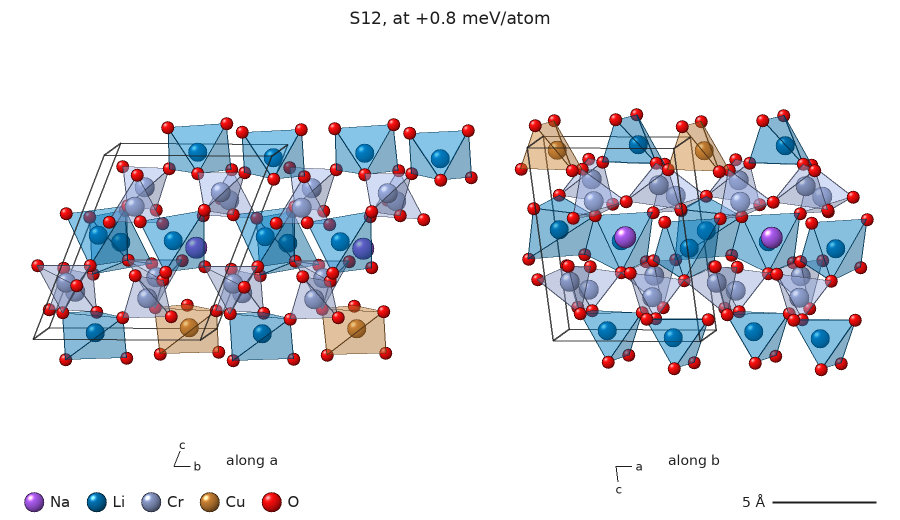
S12, at +0.8 meV/atom, seen along a (left) and along b (right), with its conventional cell outlined. Polyhedra are drawn round Li, Cr and Cu, and the bonds of Na are left out.

S13, with 44 atoms in the cell that was calculated:
P1; a 7.984, b 8.053, c 10.039, α 77.7, β 77.3, γ 62.3
Na 0.648 0.283 0.997
Li 0.458 0.066 0.750
Li 0.072 0.419 0.749
Li 0.225 0.872 0.490
Li 0.775 0.136 0.509
Li 0.930 0.563 0.252
Li 0.351 0.736 0.997
Cr 0.300 0.243 0.451
Cr 0.974 0.043 0.791
Cr 0.022 0.939 0.217
Cr 0.695 0.753 0.554
Cr 0.745 0.795 0.944
Cr 0.538 0.483 0.299
Cr 0.439 0.533 0.702
Cr 0.243 0.194 0.053
Cu 0.567 0.943 0.249
O 0.265 0.222 0.618
O 0.009 0.030 0.627
O 0.923 0.252 0.822
O 0.159 0.889 0.861
O 0.348 0.043 0.396
O 0.119 0.413 0.389
O 0.479 0.731 0.611
O 0.002 0.972 0.376
O 0.738 0.766 0.385
O 0.671 0.947 0.601
O 0.865 0.572 0.619
O 0.081 0.723 0.201
O 0.820 0.074 0.161
O 0.508 0.280 0.388
O 0.733 0.764 0.113
O 0.511 0.523 0.137
O 0.388 0.667 0.372
O 0.753 0.432 0.318
O 0.922 0.617 0.883
O 0.547 0.826 0.899
O 0.210 0.983 0.109
O 0.443 0.520 0.864
O 0.271 0.233 0.885
O 0.066 0.369 0.118
O 0.440 0.149 0.111
O 0.596 0.338 0.644
O 0.229 0.578 0.673
O 0.771 0.005 0.875
Na has 6 O at 2.25–2.47 Å; Li has 4 to 6 O at 1.98–2.37 Å; Cr has 4 O at 1.59–1.79 Å; Cu has 4 O at 1.94–1.99 Å.
Volume 12.56 Å³/atom. Energy +0.8 meV/atom.
By those neighbours, no two Na share an anion; the Li polyhedra share corners and edges with one another and form isolated groups; the Cr polyhedra share corners with one another and form isolated groups; no two Cu share an anion. All the bonds between cations and anions together form a three-dimensional network.

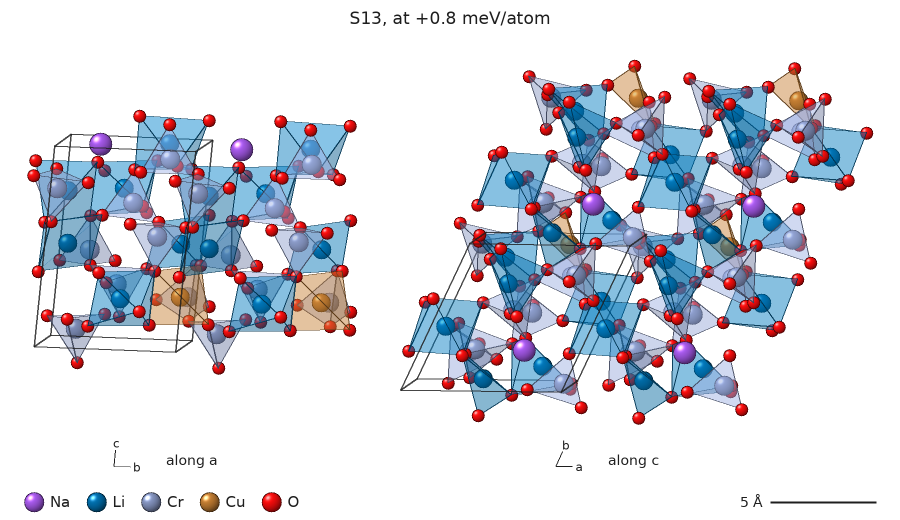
S13, at +0.8 meV/atom, seen along a (left) and along c (right), with its conventional cell outlined. Polyhedra are drawn round Li, Cr and Cu, and the bonds of Na are left out.

S14, with 44 atoms in the cell that was calculated:
P1; a 7.977, b 8.036, c 10.034, α 79.2, β 76.9, γ 62.7
Na 0.757 0.119 0.366
Li 0.373 0.961 0.620
Li 0.903 0.216 0.661
Li 0.036 0.646 0.393
Li 0.463 0.819 0.122
Li 0.523 0.140 0.909
Li 0.187 0.521 0.883
Cr 0.410 0.351 0.576
Cr 0.827 0.856 0.687
Cr 0.138 0.198 0.319
Cr 0.634 0.594 0.427
Cr 0.877 0.864 0.094
Cr 0.368 0.432 0.162
Cr 0.591 0.629 0.828
Cr 0.131 0.112 0.912
Cu 0.838 0.458 0.098
O 0.623 0.378 0.502
O 0.446 0.157 0.522
O 0.075 0.152 0.481
O 0.141 0.099 0.749
O 0.988 0.653 0.046
O 0.987 0.682 0.761
O 0.771 0.052 0.751
O 0.319 0.019 0.257
O 0.958 0.257 0.238
O 0.982 0.010 0.009
O 0.903 0.873 0.524
O 0.615 0.821 0.715
O 0.827 0.577 0.467
O 0.451 0.766 0.497
O 0.880 0.850 0.258
O 0.660 0.955 0.063
O 0.642 0.621 0.980
O 0.645 0.620 0.259
O 0.233 0.526 0.518
O 0.574 0.313 0.208
O 0.309 0.653 0.153
O 0.732 0.435 0.761
O 0.372 0.669 0.836
O 0.377 0.335 0.743
O 0.372 0.364 0.017
O 0.190 0.396 0.292
O 0.342 0.011 0.956
O 0.029 0.334 0.945
Na has 6 O at 2.26–2.54 Å; Li has 4 to 6 O at 1.95–2.29 Å; Cr has 4 O at 1.60–1.80 Å; Cu has 5 O at 1.95–2.30 Å.
Volume 12.60 Å³/atom. Energy +1.1 meV/atom.
By those neighbours, no two Na share an anion; the Li polyhedra share corners and edges with one another and form isolated groups; the Cr polyhedra share corners with one another and form isolated groups; no two Cu share an anion. All the bonds between cations and anions together form a three-dimensional network.

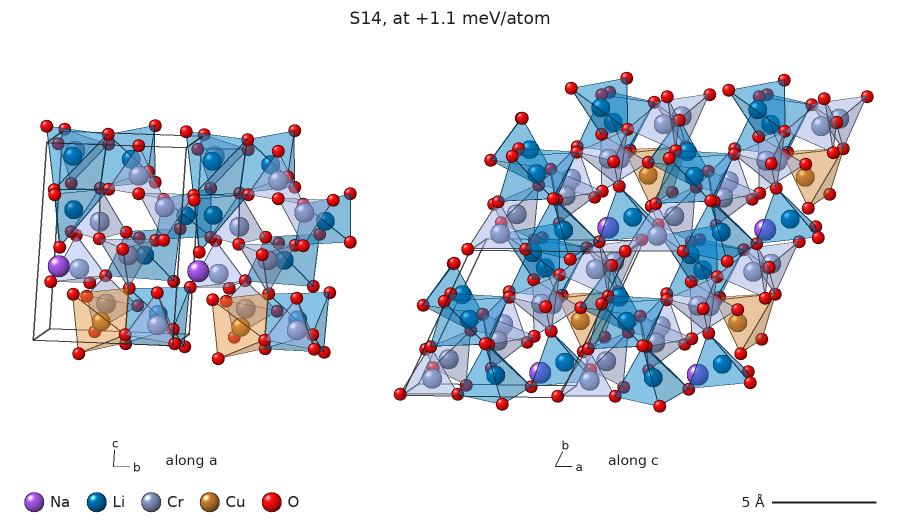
S14, at +1.1 meV/atom, seen along a (left) and along c (right), with its conventional cell outlined. Polyhedra are drawn round Li, Cr and Cu, and the bonds of Na are left out.

S15, with 44 atoms in the cell that was calculated:
P1; a 7.274, b 8.229, c 9.938, α 68.0, β 81.3, γ 88.2
Na 0.958 0.694 0.527
Li 0.281 0.580 0.993
Li 0.181 0.923 0.030
Li 0.514 0.820 0.511
Li 0.645 0.419 0.045
Li 0.049 0.327 0.484
Li 0.440 0.183 0.539
Cr 0.434 0.605 0.274
Cr 0.126 0.881 0.709
Cr 0.201 0.330 0.781
Cr 0.276 0.160 0.248
Cr 0.828 0.136 0.317
Cr 0.640 0.366 0.712
Cr 0.663 0.845 0.800
Cr 0.882 0.629 0.193
Cu 0.803 0.076 0.998
O 0.396 0.064 0.378
O 0.237 0.453 0.866
O 0.078 0.155 0.893
O 0.155 0.091 0.621
O 0.309 0.698 0.145
O 0.335 0.423 0.395
O 0.470 0.737 0.353
O 0.382 0.341 0.132
O 0.097 0.438 0.642
O 0.894 0.812 0.725
O 0.243 0.779 0.615
O 0.652 0.564 0.188
O 0.243 0.030 0.166
O 0.193 0.825 0.869
O 0.932 0.554 0.360
O 0.671 0.961 0.902
O 0.565 0.655 0.900
O 0.642 0.577 0.623
O 0.688 0.237 0.397
O 0.791 0.927 0.401
O 0.793 0.196 0.144
O 0.913 0.843 0.120
O 0.554 0.948 0.662
O 0.423 0.270 0.710
O 0.793 0.278 0.630
O 0.053 0.202 0.332
O 0.008 0.539 0.094
O 0.680 0.320 0.880
Na has 6 O at 2.28–2.58 Å; Li has 5 or 6 O at 1.98–2.23 Å; Cr has 4 O at 1.60–1.79 Å; Cu has 5 O at 1.93–2.15 Å.
Volume 12.38 Å³/atom. Energy +1.1 meV/atom.
By those neighbours, no two Na share an anion; the Li polyhedra share edges with one another and form isolated groups; the Cr polyhedra share corners with one another and form isolated groups; no two Cu share an anion. All the bonds between cations and anions together form a three-dimensional network.

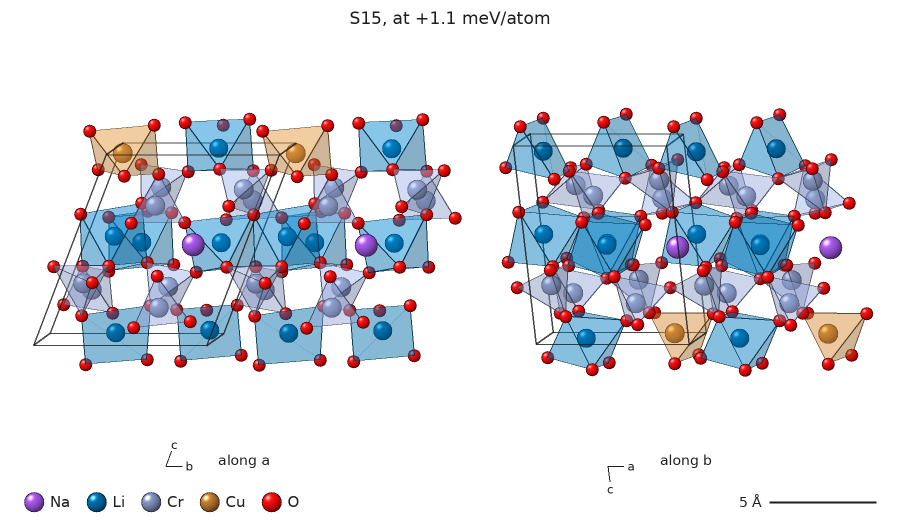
S15, at +1.1 meV/atom, seen along a (left) and along b (right), with its conventional cell outlined. Polyhedra are drawn round Li, Cr and Cu, and the bonds of Na are left out.

S16, with 44 atoms in the cell that was calculated:
P1; a 7.272, b 8.255, c 9.966, α 67.6, β 81.1, γ 88.0
Na 0.541 0.720 0.483
Li 0.322 0.489 0.976
Li 0.061 0.232 0.468
Li 0.451 0.088 0.524
Li 0.853 0.999 0.961
Li 0.686 0.323 0.014
Li 0.985 0.593 0.500
Cr 0.375 0.535 0.298
Cr 0.671 0.277 0.688
Cr 0.619 0.786 0.815
Cr 0.297 0.084 0.228
Cr 0.858 0.052 0.293
Cr 0.066 0.812 0.732
Cr 0.224 0.256 0.759
Cr 0.839 0.573 0.208
Cu 0.217 0.834 0.010
O 0.400 0.976 0.367
O 0.848 0.853 0.820
O 0.590 0.574 0.891
O 0.707 0.487 0.607
O 0.257 0.635 0.393
O 0.347 0.325 0.387
O 0.305 0.590 0.138
O 0.421 0.258 0.114
O 0.493 0.878 0.913
O 0.446 0.213 0.674
O 0.810 0.180 0.605
O 0.606 0.607 0.281
O 0.262 0.958 0.144
O 0.704 0.212 0.860
O 0.948 0.471 0.346
O 0.257 0.385 0.840
O 0.119 0.073 0.877
O 0.166 0.993 0.611
O 0.703 0.140 0.374
O 0.855 0.841 0.382
O 0.823 0.099 0.124
O 0.938 0.765 0.108
O 0.102 0.351 0.628
O 0.567 0.860 0.649
O 0.030 0.680 0.654
O 0.076 0.146 0.297
O 0.833 0.460 0.108
O 0.194 0.718 0.862
Na has 6 O at 2.28–2.59 Å; Li has 5 or 6 O at 1.98–2.22 Å; Cr has 4 O at 1.60–1.80 Å; Cu has 6 O at 2.03–2.10 Å.
Volume 12.42 Å³/atom. Energy +1.3 meV/atom.
By those neighbours, no two Na share an anion; the Li polyhedra share edges with one another and form isolated groups; the Cr polyhedra share corners with one another and form isolated groups; no two Cu share an anion. All the bonds between cations and anions together form a three-dimensional network.

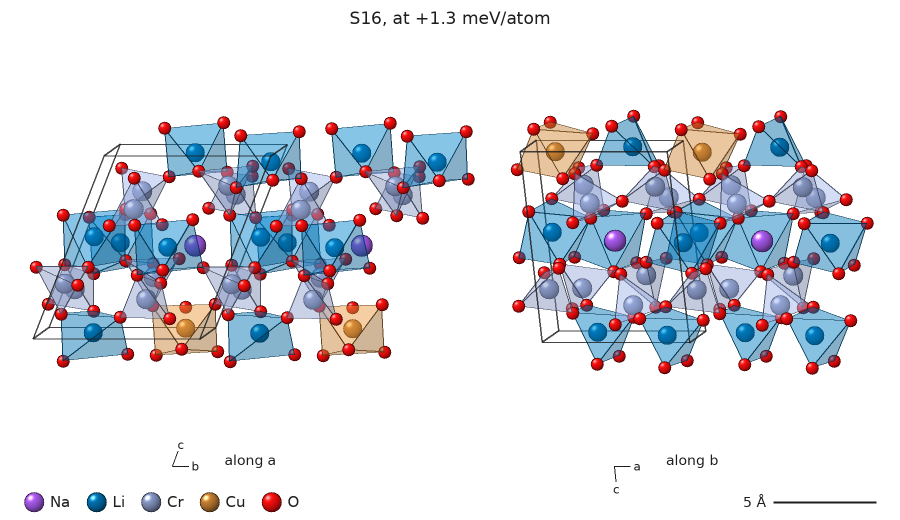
S16, at +1.3 meV/atom, seen along a (left) and along b (right), with its conventional cell outlined. Polyhedra are drawn round Li, Cr and Cu, and the bonds of Na are left out.

S48, with 44 atoms in the cell that was calculated:
P1; a 7.468, b 8.319, c 10.182, α 66.4, β 88.8, γ 89.8
Na 0.275 0.940 0.002
Li 0.573 0.844 0.473
Li 0.696 0.067 0.021
Li 0.810 0.428 0.982
Li 0.065 0.331 0.479
Li 0.187 0.556 0.022
Li 0.438 0.154 0.532
Cr 0.085 0.911 0.709
Cr 0.660 0.870 0.793
Cr 0.415 0.572 0.299
Cr 0.834 0.618 0.208
Cr 0.585 0.414 0.713
Cr 0.151 0.396 0.778
Cr 0.925 0.084 0.287
Cr 0.343 0.124 0.218
Cu 0.945 0.685 0.499
O 0.626 0.510 0.251
O 0.874 0.973 0.750
O 0.446 0.706 0.375
O 0.807 0.826 0.122
O 0.064 0.796 0.613
O 0.684 0.662 0.881
O 0.692 0.593 0.613
O 0.043 0.477 0.876
O 0.819 0.895 0.391
O 0.465 0.059 0.115
O 0.300 0.664 0.155
O 0.943 0.580 0.357
O 0.185 0.796 0.857
O 0.556 0.911 0.644
O 0.141 0.007 0.250
O 0.371 0.478 0.754
O 0.950 0.204 0.376
O 0.302 0.330 0.136
O 0.563 0.290 0.628
O 0.151 0.187 0.859
O 0.196 0.090 0.619
O 0.556 0.955 0.890
O 0.313 0.397 0.408
O 0.944 0.540 0.109
O 0.827 0.184 0.133
O 0.445 0.082 0.369
O 0.691 0.310 0.861
O 0.056 0.449 0.621
Na has 5 O at 2.20–2.35 Å; Li has 5 O at 1.95–2.21 Å; Cr has 4 O at 1.60–1.82 Å; Cu has 5 O at 1.91–2.17 Å.
Volume 13.17 Å³/atom. Energy +2.0 meV/atom.
By those neighbours, no two Na share an anion; the Li polyhedra share edges with one another and form isolated groups; the Cr polyhedra share corners with one another and form isolated groups; no two Cu share an anion. All the bonds between cations and anions together form a three-dimensional network.

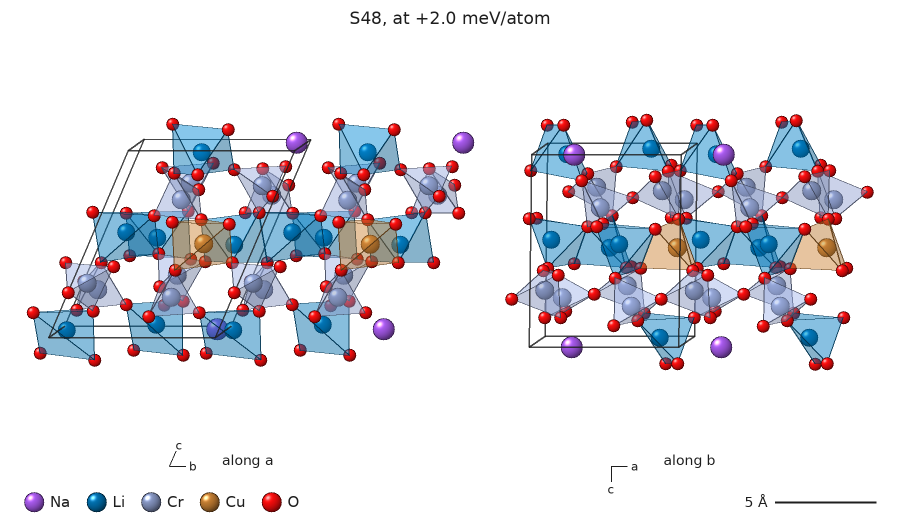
S48, at +2.0 meV/atom, seen along a (left) and along b (right), with its conventional cell outlined. Polyhedra are drawn round Li, Cr and Cu, and the bonds of Na are left out.

S49, with 44 atoms in the cell that was calculated:
P1; a 7.457, b 8.335, c 9.950, α 90.5, β 110.6, γ 90.1
Na 0.972 0.054 0.001
Li 0.948 0.417 0.522
Li 0.448 0.567 0.016
Li 0.442 0.917 0.522
Li 0.539 0.925 0.981
Li 0.051 0.076 0.476
Li 0.058 0.417 0.977
Cr 0.697 0.231 0.211
Cr 0.688 0.263 0.700
Cr 0.309 0.225 0.296
Cr 0.307 0.269 0.784
Cr 0.181 0.772 0.715
Cr 0.208 0.710 0.215
Cr 0.804 0.758 0.790
Cr 0.807 0.729 0.283
Cu 0.551 0.555 0.488
O 0.627 0.723 0.638
O 0.373 0.103 0.870
O 0.106 0.607 0.629
O 0.873 0.254 0.849
O 0.123 0.236 0.636
O 0.359 0.738 0.864
O 0.493 0.352 0.741
O 0.992 0.862 0.759
O 0.730 0.873 0.891
O 0.627 0.395 0.123
O 0.879 0.894 0.371
O 0.730 0.393 0.588
O 0.376 0.735 0.375
O 0.623 0.091 0.623
O 0.245 0.085 0.383
O 0.753 0.599 0.384
O 0.741 0.096 0.109
O 0.270 0.573 0.124
O 0.621 0.761 0.139
O 0.885 0.263 0.354
O 0.994 0.646 0.234
O 0.512 0.153 0.265
O 0.361 0.389 0.391
O 0.246 0.895 0.614
O 0.252 0.399 0.886
O 0.178 0.875 0.130
O 0.141 0.261 0.143
O 0.886 0.595 0.871
Na has 5 O at 2.21–2.34 Å; Li has 5 O at 1.96–2.22 Å; Cr has 4 O at 1.60–1.80 Å; Cu has 5 O at 1.92–2.13 Å.
Volume 13.16 Å³/atom. Energy +2.2 meV/atom.
By those neighbours, no two Na share an anion; the Li polyhedra share edges with one another and form isolated groups; the Cr polyhedra share corners with one another and form isolated groups; no two Cu share an anion. All the bonds between cations and anions together form a three-dimensional network.

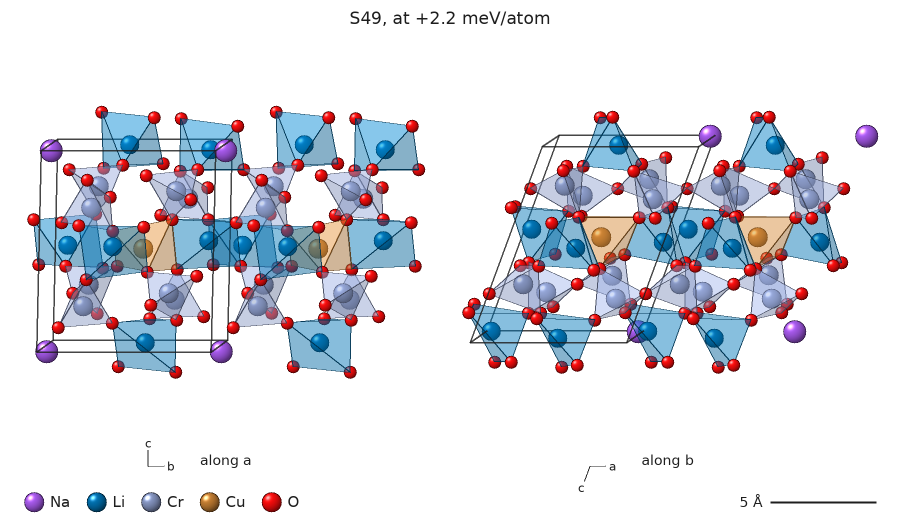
S49, at +2.2 meV/atom, seen along a (left) and along b (right), with its conventional cell outlined. Polyhedra are drawn round Li, Cr and Cu, and the bonds of Na are left out.

S62, with 44 atoms in the cell that was calculated:
P1; a 6.660, b 7.773, c 11.141, α 73.7, β 89.8, γ 81.4
Na 0.402 0.844 0.094
Li 0.117 0.660 0.939
Li 0.877 0.865 0.454
Li 0.889 0.335 0.072
Li 0.612 0.234 0.891
Li 0.374 0.446 0.412
Li 0.115 0.148 0.538
Cr 0.128 0.504 0.658
Cr 0.359 0.898 0.363
Cr 0.609 0.676 0.852
Cr 0.907 0.881 0.151
Cr 0.627 0.084 0.628
Cr 0.860 0.508 0.346
Cr 0.105 0.131 0.842
Cr 0.395 0.292 0.146
Cu 0.637 0.533 0.605
O 0.913 0.624 0.587
O 0.559 0.853 0.456
O 0.599 0.515 0.784
O 0.970 0.064 0.170
O 0.834 0.057 0.551
O 0.675 0.467 0.443
O 0.707 0.928 0.061
O 0.820 0.631 0.934
O 0.584 0.879 0.729
O 0.866 0.746 0.307
O 0.926 0.222 0.915
O 0.587 0.307 0.053
O 0.158 0.543 0.790
O 0.330 0.721 0.321
O 0.431 0.172 0.532
O 0.075 0.394 0.412
O 0.061 0.938 0.832
O 0.426 0.389 0.252
O 0.329 0.543 0.575
O 0.158 0.963 0.434
O 0.183 0.383 0.067
O 0.326 0.112 0.910
O 0.105 0.271 0.684
O 0.397 0.058 0.220
O 0.418 0.688 0.941
O 0.088 0.771 0.091
O 0.654 0.220 0.711
O 0.817 0.458 0.220
Na has 6 O at 2.22–2.51 Å; Li has 5 or 6 O at 1.98–2.36 Å; Cr has 4 O at 1.60–1.80 Å; Cu has 4 O at 1.97–2.07 Å.
Volume 12.43 Å³/atom. Energy +2.4 meV/atom.
By those neighbours, no two Na share an anion; the Li polyhedra share edges with one another and form isolated groups; the Cr polyhedra share corners with one another and form isolated groups; no two Cu share an anion. All the bonds between cations and anions together form a three-dimensional network.

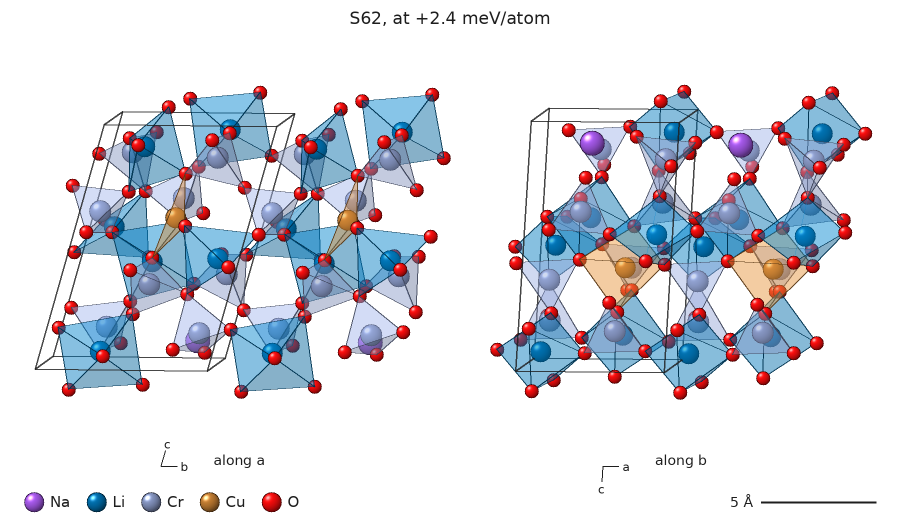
S62, at +2.4 meV/atom, seen along a (left) and along b (right), with its conventional cell outlined. Polyhedra are drawn round Li, Cr and Cu, and the bonds of Na are left out.

The lowest state's formation energy from the elements is -1.765 eV per atom. It lies at +24.8 meV/atom against the lowest mixture of the competing phases that were tried. At 0 K in this potential, NaLi6Cr8CuO28 is unstable against decomposition into LiCr3O8, Li2CrO4, Na2Cr2O7, CrCuO4 and Li2Cr2O7. In this potential, at 100 and 200 K NaLi6Cr8CuO28 is unstable, and would split into CrCuO4, Li2Cr2O7, Li2CrO4, LiCr3O8 and Na2Cr2O7; at 300 K it is unstable, and would split into CrCuO4, Li2CrO4, LiCr3O8, Na2Cr2O7 and O2 gas; at 450 K it is unstable, and would split into CrCuO4, Li2CrO4, LiCr3O8, NaCr3O8 and O2 gas; at 600 K it is unstable, and would split into Cr2CuO4, Cr2O3, Li2CrO4, Na2Cr2O7 and O2 gas; at 750 and 900 K it is unstable, and would split into Cr2CuO4, Cr2O3, Li2CrO4, Na2CrO4 and O2 gas.
